# Raman spectra of a single crystal: Sr6Eu3Mn2CoCl24, polymorph S943

The nominal charges in Sr6Eu3Mn2CoCl24 are Sr +2, Eu +2, Mn +2, Co +2 and Cl -1.

The modes are from r²SCAN+rVV10 with a Hubbard U of 4.06 eV on Co, 2.63 eV on Eu and 2.85 eV on Mn, and the response to a field from HSE06, in our DFT code. The log of the vibrations tells of the spins and the U.

A single crystal shows a mode's Raman tensor entry by entry. With the laser polarised along i and the analyser along j, a line's area goes as the square of the entry ij, summed over a degenerate mode's partners, times (ν₀ − ν)⁴ (n + 1)/ν, as in a powder. The tensors are those calculated for the Raman spectrum, in the Cartesian axes of the relaxed cell, and are printed in its log.

The largest area is that of the mode at 24 cm⁻¹ (A) in the geometry xx, where the squared entry is 0.0091 Å⁴/amu. With that as 100, at 532 nm and 300 K, the areas are:

| cm⁻¹ | Symmetry | xx | yy | zz | yz | xz | xy |
| --- | --- | --- | --- | --- | --- | --- | --- |
| 24.2 | A | 100.0 | 94.9 | 0.7 | 0.3 | 48.8 | 23.3 |
| 33.6 | A | 0.9 | 0.2 | 22.8 | 4.3 | 2.7 | 2.2 |
| 45.5 | A | 43.1 | 2.2 | 38.8 | 0.1 | 4.0 | 5.1 |
| 47.5 | A | 8.6 | 0.0 | 5.9 | 0.8 | 3.5 | 1.6 |
| 50.4 | A | 0.0 | 0.0 | 0.6 | 0.7 | 5.6 | 3.2 |
| 52.7 | A | 4.1 | 4.6 | 6.9 | 0.0 | 9.7 | 0.2 |
| 54.1 | A | 10.7 | 1.7 | 2.3 | 3.4 | 9.5 | 0.0 |
| 54.5 | A | 0.5 | 5.7 | 11.0 | 1.8 | 1.0 | 2.2 |
| 56.5 | A | 0.8 | 2.6 | 3.7 | 13.9 | 0.1 | 0.0 |
| 58.5 | A | 6.8 | 2.5 | 0.0 | 0.3 | 15.1 | 4.7 |
| 62.9 | A | 0.0 | 17.9 | 0.0 | 0.9 | 0.3 | 1.3 |
| 63.7 | A | 3.4 | 20.8 | 3.8 | 0.1 | 1.7 | 0.4 |
| 67.9 | A | 0.0 | 0.0 | 9.7 | 1.3 | 1.2 | 4.0 |
| 68.4 | A | 0.1 | 0.2 | 0.1 | 0.0 | 2.5 | 0.4 |
| 70.3 | A | 0.0 | 5.1 | 12.2 | 4.2 | 0.0 | 1.8 |
| 71.7 | A | 3.1 | 5.5 | 4.4 | 4.3 | 0.2 | 0.0 |
| 73.3 | A | 0.5 | 0.6 | 8.1 | 4.8 | 0.9 | 1.9 |
| 77.0 | A | 2.5 | 5.7 | 9.4 | 3.8 | 0.0 | 0.1 |
| 79.0 | A | 0.1 | 0.0 | 0.3 | 0.8 | 3.1 | 0.5 |
| 80.1 | A | 7.1 | 0.1 | 14.1 | 1.7 | 0.3 | 0.2 |
| 81.1 | A | 5.9 | 0.2 | 10.1 | 0.5 | 0.1 | 1.2 |
| 84.4 | A | 0.9 | 23.8 | 0.6 | 10.8 | 0.8 | 0.6 |
| 87.0 | A | 0.8 | 22.0 | 0.0 | 1.0 | 0.0 | 0.3 |
| 87.9 | A | 24.1 | 7.7 | 9.4 | 1.4 | 3.0 | 0.0 |
| 90.0 | A | 0.4 | 11.9 | 7.3 | 0.5 | 3.2 | 12.9 |
| 94.6 | A | 0.9 | 4.1 | 2.5 | 6.0 | 0.1 | 1.7 |
| 96.5 | A | 4.7 | 2.2 | 11.2 | 4.1 | 0.0 | 2.1 |
| 97.6 | A | 1.0 | 1.9 | 0.9 | 0.6 | 1.0 | 2.5 |
| 101.7 | A | 5.9 | 2.6 | 9.2 | 4.6 | 0.2 | 11.2 |
| 103.2 | A | 1.3 | 3.7 | 1.2 | 0.7 | 0.6 | 1.8 |
| 104.2 | A | 3.4 | 2.3 | 4.0 | 2.0 | 2.2 | 1.7 |
| 105.7 | A | 0.2 | 0.9 | 4.3 | 0.0 | 0.7 | 0.5 |
| 107.4 | A | 0.1 | 0.4 | 0.0 | 0.4 | 0.0 | 0.1 |
| 108.2 | A | 4.6 | 2.8 | 0.9 | 0.0 | 3.4 | 3.6 |
| 108.8 | A | 1.0 | 0.9 | 0.5 | 0.0 | 0.5 | 0.4 |
| 111.1 | A | 7.4 | 0.1 | 0.3 | 12.7 | 4.2 | 7.4 |
| 112.9 | A | 6.0 | 16.8 | 1.7 | 0.3 | 5.7 | 1.2 |
| 113.4 | A | 0.1 | 5.0 | 0.6 | 0.3 | 0.4 | 4.2 |
| 117.5 | A | 8.8 | 4.6 | 0.3 | 1.1 | 3.3 | 3.4 |
| 118.7 | A | 0.2 | 4.2 | 0.4 | 0.5 | 1.7 | 0.0 |
| 119.9 | A | 0.4 | 6.5 | 0.2 | 0.2 | 8.6 | 6.2 |
| 120.1 | A | 0.1 | 1.4 | 0.3 | 0.9 | 6.4 | 5.7 |
| 121.2 | A | 0.8 | 3.5 | 0.0 | 0.0 | 53.2 | 16.2 |
| 123.3 | A | 0.6 | 10.3 | 0.7 | 10.5 | 17.1 | 10.2 |
| 123.9 | A | 0.5 | 53.5 | 9.8 | 2.4 | 8.9 | 1.0 |
| 126.5 | A | 4.6 | 8.7 | 9.5 | 1.1 | 4.0 | 7.5 |
| 127.9 | A | 0.6 | 0.3 | 8.9 | 5.1 | 10.5 | 0.4 |
| 129.9 | A | 1.2 | 6.1 | 0.8 | 5.8 | 2.2 | 5.2 |
| 134.8 | A | 24.4 | 0.8 | 13.3 | 0.0 | 3.3 | 5.5 |
| 136.5 | A | 5.2 | 4.7 | 8.1 | 5.0 | 4.3 | 1.2 |
| 137.9 | A | 1.9 | 1.7 | 0.0 | 0.8 | 15.4 | 5.4 |
| 140.7 | A | 0.2 | 1.1 | 0.0 | 10.6 | 2.0 | 0.4 |
| 142.9 | A | 0.0 | 0.0 | 5.8 | 13.1 | 5.0 | 3.3 |
| 145.2 | A | 0.8 | 0.6 | 0.3 | 8.8 | 35.7 | 0.3 |
| 146.8 | A | 2.7 | 0.0 | 0.0 | 1.9 | 19.7 | 11.2 |
| 148.0 | A | 15.1 | 26.3 | 1.2 | 0.9 | 0.8 | 1.0 |
| 149.3 | A | 6.7 | 16.0 | 19.2 | 0.6 | 7.2 | 0.1 |
| 150.8 | A | 11.4 | 7.7 | 7.1 | 0.3 | 13.3 | 0.4 |
| 152.6 | A | 8.8 | 24.1 | 0.6 | 5.4 | 0.0 | 0.1 |
| 155.0 | A | 6.3 | 11.2 | 20.2 | 0.1 | 0.2 | 0.0 |
| 157.7 | A | 6.7 | 0.6 | 1.0 | 2.2 | 5.8 | 0.1 |
| 158.4 | A | 2.7 | 1.1 | 0.2 | 2.5 | 2.4 | 0.6 |
| 162.2 | A | 1.3 | 1.3 | 5.5 | 0.1 | 26.7 | 7.2 |
| 163.0 | A | 2.5 | 14.6 | 4.3 | 0.2 | 0.5 | 0.0 |
| 164.5 | A | 45.0 | 0.1 | 1.8 | 1.6 | 1.5 | 0.6 |
| 166.0 | A | 1.8 | 1.0 | 0.3 | 0.0 | 0.0 | 0.0 |
| 169.4 | A | 9.7 | 11.1 | 3.5 | 0.1 | 0.2 | 7.2 |
| 171.6 | A | 1.0 | 18.0 | 0.5 | 0.0 | 0.3 | 18.6 |
| 173.4 | A | 0.3 | 3.1 | 0.7 | 0.0 | 0.8 | 7.1 |
| 176.3 | A | 0.4 | 11.1 | 0.1 | 0.1 | 0.0 | 17.2 |
| 176.5 | A | 1.8 | 0.0 | 0.7 | 0.9 | 0.0 | 1.1 |
| 177.6 | A | 1.2 | 0.3 | 0.4 | 0.4 | 3.4 | 3.1 |
| 180.9 | A | 0.4 | 0.4 | 0.6 | 0.2 | 5.4 | 0.3 |
| 181.5 | A | 4.3 | 0.3 | 0.3 | 6.3 | 4.3 | 2.2 |
| 184.9 | A | 1.2 | 7.4 | 1.5 | 4.3 | 1.1 | 14.4 |
| 185.6 | A | 11.9 | 3.7 | 0.6 | 2.2 | 0.6 | 0.5 |
| 189.9 | A | 8.0 | 16.4 | 6.6 | 0.2 | 0.0 | 1.8 |
| 192.3 | A | 0.1 | 0.7 | 0.0 | 0.6 | 0.3 | 0.2 |
| 194.9 | A | 0.0 | 9.1 | 50.1 | 32.9 | 2.6 | 9.3 |
| 197.5 | A | 0.5 | 0.9 | 12.7 | 12.2 | 12.6 | 10.7 |
| 199.2 | A | 6.2 | 28.8 | 0.2 | 0.0 | 0.1 | 0.1 |
| 200.9 | A | 0.8 | 2.1 | 5.9 | 1.9 | 1.3 | 0.1 |
| 203.5 | A | 11.5 | 25.3 | 5.5 | 0.3 | 0.1 | 0.2 |
| 205.0 | A | 7.3 | 0.4 | 0.5 | 1.6 | 0.0 | 0.0 |
| 207.5 | A | 0.3 | 0.2 | 1.0 | 2.7 | 0.0 | 0.1 |
| 211.9 | A | 0.0 | 10.8 | 0.6 | 0.1 | 0.1 | 0.2 |
| 214.6 | A | 47.9 | 45.5 | 9.0 | 2.3 | 0.1 | 0.5 |
| 216.6 | A | 1.9 | 1.9 | 0.0 | 0.4 | 2.4 | 20.6 |
| 218.0 | A | 13.8 | 13.2 | 4.6 | 7.8 | 3.2 | 0.2 |
| 220.9 | A | 0.3 | 0.0 | 13.5 | 5.5 | 1.8 | 3.3 |
| 221.4 | A | 0.4 | 0.8 | 5.9 | 4.7 | 0.2 | 1.1 |
| 224.8 | A | 2.8 | 1.4 | 0.9 | 3.7 | 0.4 | 0.5 |
| 226.2 | A | 2.8 | 83.0 | 2.3 | 0.1 | 0.1 | 0.0 |
| 231.5 | A | 1.1 | 0.8 | 0.4 | 10.6 | 0.2 | 0.3 |
| 233.0 | A | 2.1 | 38.2 | 17.3 | 0.1 | 0.2 | 0.6 |
| 237.5 | A | 6.5 | 14.5 | 5.5 | 0.2 | 0.4 | 6.3 |
| 238.5 | A | 0.6 | 11.1 | 37.5 | 1.9 | 0.3 | 1.2 |
| 243.6 | A | 7.9 | 0.2 | 13.6 | 0.3 | 0.0 | 2.6 |
| 245.8 | A | 6.3 | 40.2 | 0.9 | 1.4 | 0.5 | 0.3 |
| 259.9 | A | 50.3 | 27.9 | 19.0 | 0.7 | 0.4 | 2.5 |
| 269.8 | A | 7.7 | 1.6 | 0.2 | 0.5 | 0.0 | 0.9 |
| 271.0 | A | 15.1 | 16.2 | 3.0 | 0.6 | 3.1 | 16.9 |
| 277.7 | A | 0.0 | 6.3 | 0.3 | 0.0 | 0.3 | 2.1 |
| 285.6 | A | 19.3 | 0.3 | 3.0 | 0.1 | 0.8 | 0.4 |
| 338.9 | A | 1.6 | 1.9 | 0.9 | 0.0 | 3.2 | 1.0 |

The polar modes' values are for transverse waves, and a geometry that makes a longitudinal or an oblique wave would shift them.

The Raman tensors are static ones, which hold for a laser well below the crystal's electronic transitions. On its k-mesh, r²SCAN+rVV10+U gives a gap of 1.23 eV and a smallest direct gap of 1.24 eV. The HSE06 run for the field gives a gap of 1.79 eV on its own mesh. The laser's 2.33 eV is above every gap calculated here, so the crystal is likely to absorb the light and scatter it resonantly.

These gaps are only a guide to where absorption starts, since semilocal functionals tend to make gaps too small, a k-mesh can miss the band edges, and excitons are left out. The modes' frequencies and symmetries don't depend on the laser, but the strengths are those of scattering far from resonance, and a spectrum measured with this laser may have different ones.

A band gap doesn't give the energies of any transitions within the d shell of Co, the f shell of Eu and the d shell of Mn, which can lie below it. One near the laser's energy could change the lines' strengths.

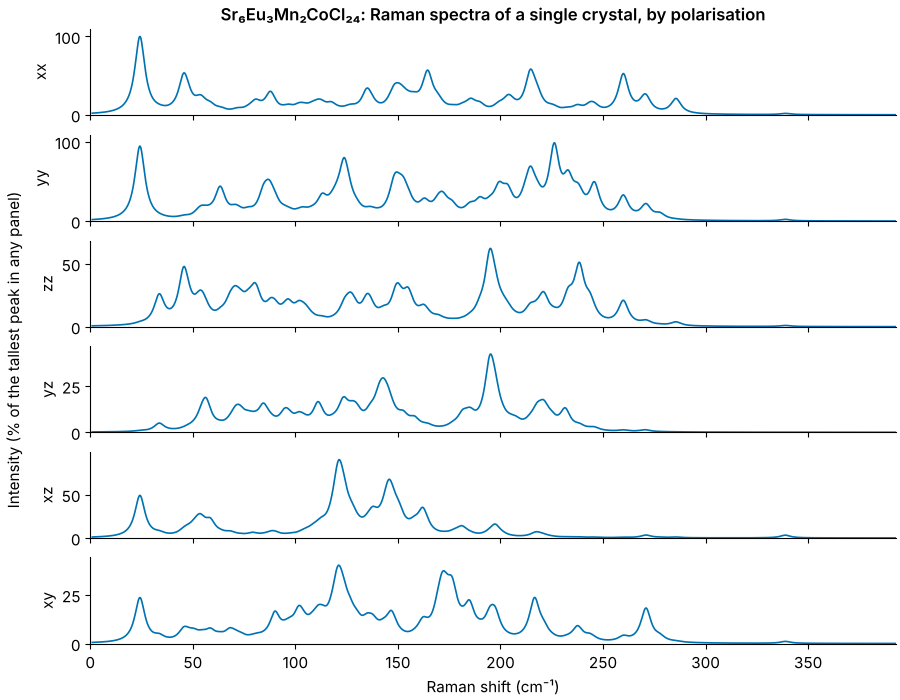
The Raman spectra of a single crystal of polymorph S943 of Sr6Eu3Mn2CoCl24 at 532 nm and 300 K, with resonance left out. Each panel's two letters are the Cartesian axes along which the incoming and the scattered light are polarised, and each has its own scale. Lines are drawn 6 cm⁻¹ wide.
